# The orderings of SrCuHg3Au2I12 on framework F1

The nominal charges in SrCuHg3Au2I12 are Sr +2, Cu +2, Hg +2, Au +1 and I -1. This lists ways in which its elements can be arranged on one framework, each relaxed, atoms and cell together. These energies come from a learned interatomic potential, not from DFT, and are for static structures at zero pressure.

Framework F1 was taken from state S8. In its cell of 38 atoms, Cu, Au and Hg share sites, which gives 13860 arrangements. With the shared sites taken as alike it has space group P1, and 1 symmetry operations map the cell on itself. 2088 distinct ones were relaxed. A lattice cluster expansion proposed most of them, by importance sampling, but every energy is the potential's own. In 1882 the atoms left the framework as they relaxed.

The mean cell, in Å and degrees: a 4.285, b 15.422, c 21.169, α 85.1, β 90.2, γ 90.0
Its other atoms, in fractional coordinates:
Sr 0.557 0.187 0.119
Sr 0.037 0.480 0.672
I 0.555 0.044 0.567
I 0.039 0.990 0.414
I 0.057 0.042 0.073
I 0.779 0.943 0.915
I 0.149 0.711 0.888
I 0.060 0.336 0.072
I 0.541 0.618 0.733
I 0.632 0.399 0.220
I 0.019 0.783 0.587
I 0.510 0.233 0.399
I 0.521 0.873 0.730
I 0.057 0.167 0.242
I 0.535 0.524 0.555
I 0.014 0.480 0.399
I 0.617 0.572 0.038
I 0.038 0.457 0.900
I 0.508 0.193 0.925
I 0.482 0.806 0.072
I 0.027 0.118 0.757
I 0.555 0.903 0.241
I 0.045 0.295 0.585
I 0.511 0.722 0.402
I 0.538 0.339 0.738
I 0.034 0.677 0.240
The shared sites:
1 0.053 0.004 0.201
2 0.530 0.472 0.816
3 0.754 0.759 0.972
4 0.455 0.436 0.328
5 0.799 0.638 0.135
6 0.311 0.537 0.203
7 0.077 0.094 0.642
8 0.542 0.897 0.389
9 0.073 0.921 0.808
10 0.997 0.305 0.460
11 0.998 0.279 0.952
12 0.518 0.708 0.534

Each line gives the elements on the shared sites in that order, the space group before relaxing if it isn't P1, the number of arrangements that symmetry makes the same as this one, the relaxed volume in Å³/atom, and the energy in meV per atom above the lowest state of SrCuHg3Au2I12 that the search found. These are the 100 lowest of the 2088, in no order.

Cu Cu Hg Au Hg Au Hg Hg Au Au Hg Hg, ×1, 36.31, +11.1, left the framework
Au Cu Hg Cu Au Au Hg Hg Au Hg Hg Hg, ×1, 36.45, +7.9, left the framework
Au Cu Au Hg Hg Au Cu Hg Au Hg Hg Hg, ×1, 37.31, +12.5, left the framework
Au Cu Au Hg Cu Au Hg Hg Au Hg Hg Hg, ×1, 37.35, +10.5, left the framework
Cu Hg Hg Hg Cu Au Hg Hg Au Au Au Hg, ×1, 36.41, +10.7, left the framework
Cu Au Au Cu Hg Hg Hg Hg Au Au Hg Hg, ×1, 36.59, +13.8, left the framework
Cu Hg Au Cu Au Au Hg Hg Hg Hg Au Hg, ×1, 36.47, +13.4
Cu Au Au Au Au Cu Hg Hg Hg Hg Hg Hg, ×1, 36.77, +11.0
Au Cu Au Hg Cu Au Hg Hg Hg Au Hg Hg, ×1, 36.87, +9.2, left the framework
Hg Au Au Hg Au Au Cu Hg Hg Hg Cu Hg, ×1, 36.56, +13.0, left the framework
Hg Cu Hg Hg Au Au Hg Cu Au Au Hg Hg, ×1, 36.67, +10.6, left the framework
Hg Cu Au Hg Au Au Hg Hg Cu Hg Au Hg, ×1, 37.63, +13.4, left the framework
Cu Hg Cu Hg Hg Au Hg Au Au Au Hg Hg, ×1, 36.69, +13.0, left the framework
Au Cu Cu Au Au Hg Hg Hg Au Hg Hg Hg, ×1, 36.24, +11.7, left the framework
Au Cu Au Au Cu Au Hg Hg Hg Hg Hg Hg, ×1, 36.91, +8.6, left the framework
Cu Hg Au Hg Au Au Hg Hg Hg Au Cu Hg, ×1, 36.73, +14.2, left the framework
Cu Au Au Hg Au Au Hg Hg Cu Hg Hg Hg, ×1, 37.12, +7.4, left the framework
Cu Au Au Hg Au Cu Hg Hg Hg Au Hg Hg, ×1, 36.80, +12.5, left the framework
Au Cu Hg Hg Au Au Hg Hg Au Cu Hg Hg, ×1, 36.37, +11.6
Cu Cu Hg Hg Au Au Hg Hg Au Hg Hg Au, ×1, 36.93, +9.4, left the framework
Cu Cu Hg Hg Au Au Au Hg Au Hg Hg Hg, ×1, 36.73, +4.9, left the framework
Hg Cu Hg Au Cu Au Hg Hg Au Hg Hg Au, ×1, 36.49, +12.1, left the framework
Cu Au Au Hg Au Cu Hg Hg Au Hg Hg Hg, ×1, 37.13, +14.5, left the framework
Hg Cu Au Hg Cu Au Hg Au Au Hg Hg Hg, ×1, 37.29, +10.7, left the framework
Cu Au Hg Hg Au Au Cu Hg Au Hg Hg Hg, ×1, 36.78, +6.8, left the framework
Cu Au Au Hg Cu Au Hg Hg Hg Au Hg Hg, ×1, 36.85, +10.3, left the framework
Au Hg Hg Hg Au Au Hg Hg Au Cu Cu Hg, ×1, 36.61, +14.0, left the framework
Au Cu Au Au Au Cu Hg Hg Hg Hg Hg Hg, ×1, 36.74, +9.0, left the framework
Cu Cu Au Hg Au Au Hg Hg Hg Au Hg Hg, ×1, 36.78, +3.1, left the framework
Hg Cu Au Hg Au Cu Hg Au Au Hg Hg Hg, ×1, 37.23, +13.7, left the framework
Cu Au Au Hg Cu Au Hg Hg Au Hg Hg Hg, ×1, 37.36, +11.0, left the framework
Cu Cu Au Hg Hg Au Au Hg Au Hg Hg Hg, ×1, 36.73, +10.0, left the framework
Cu Hg Hg Hg Au Au Au Hg Au Hg Cu Hg, ×1, 36.79, +10.2, left the framework
Cu Au Au Au Cu Hg Hg Hg Au Hg Hg Hg, ×1, 36.62, +13.7, left the framework
Cu Au Hg Cu Au Au Hg Hg Au Hg Hg Hg, ×1, 36.33, +7.3, left the framework
Hg Cu Au Hg Au Au Au Cu Hg Hg Hg Hg, ×1, 37.04, +12.1, left the framework
Cu Au Au Hg Hg Au Cu Hg Au Hg Hg Hg, ×1, 36.73, +10.7, left the framework
Cu Cu Au Hg Au Au Hg Hg Au Hg Hg Hg, ×1, 37.21, +6.0, left the framework
Au Cu Au Hg Au Cu Hg Hg Au Hg Hg Hg, ×1, 37.03, +13.6, left the framework
Au Cu Hg Hg Au Au Cu Hg Au Hg Hg Hg, ×1, 36.90, +7.5, left the framework
Au Cu Hg Hg Cu Au Au Hg Au Hg Hg Hg, ×1, 36.70, +12.9, left the framework
Hg Cu Hg Hg Au Cu Hg Hg Au Au Hg Au, ×1, 36.86, +11.0, left the framework
Au Au Au Hg Cu Au Hg Hg Cu Hg Hg Hg, ×1, 37.22, +11.1, left the framework
Cu Au Cu Hg Au Au Hg Hg Au Hg Hg Hg, ×1, 36.72, +14.0, left the framework
Hg Au Au Hg Au Cu Au Hg Hg Hg Cu Hg, ×1, 36.52, +13.0, left the framework
Au Cu Au Hg Au Cu Hg Hg Hg Au Hg Hg, ×1, 36.74, +10.9, left the framework
Cu Cu Au Au Au Au Hg Hg Hg Hg Hg Hg, ×1, 36.79, +2.9
Cu Au Hg Hg Au Au Hg Hg Au Cu Hg Hg, ×1, 36.37, +10.9
Cu Au Au Au Cu Au Hg Hg Hg Hg Hg Hg, ×1, 36.92, +9.6, left the framework
Cu Hg Au Cu Au Au Hg Au Hg Hg Hg Hg, ×1, 36.79, +12.3, left the framework
Au Cu Au Hg Au Au Hg Hg Cu Hg Hg Hg, ×1, 37.09, +6.7, left the framework
Cu Hg Au Hg Au Au Hg Cu Au Hg Hg Hg, ×1, 37.19, +10.6, left the framework
Cu Au Hg Au Cu Au Hg Hg Au Hg Hg Hg, ×1, 36.24, +10.1, left the framework
Hg Au Hg Cu Au Au Hg Hg Au Hg Cu Hg, ×1, 36.48, +14.3, left the framework
Hg Cu Au Hg Hg Au Au Hg Au Hg Cu Hg, ×1, 37.20, +11.7, left the framework
Au Cu Hg Hg Au Cu Hg Hg Au Au Hg Hg, ×1, 36.63, +11.3, left the framework
Hg Cu Au Hg Au Cu Hg Hg Au Hg Hg Au, ×1, 37.12, +12.8, left the framework
Cu Cu Hg Au Au Au Hg Hg Au Hg Hg Hg, ×1, 36.45, +3.0
Cu Au Au Hg Au Au Hg Hg Hg Cu Hg Hg, ×1, 36.79, +11.4
Hg Cu Au Hg Au Au Hg Hg Hg Au Cu Hg, ×1, 36.62, +5.8, left the framework
Au Cu Au Hg Au Au Cu Hg Hg Hg Hg Hg, ×1, 36.98, +13.0, left the framework
Au Cu Au Hg Cu Au Au Hg Hg Hg Hg Hg, ×1, 37.11, +10.9, left the framework
Au Cu Cu Au Hg Au Hg Hg Au Hg Hg Hg, ×1, 36.27, +11.3, left the framework
Cu Au Au Cu Au Au Hg Hg Hg Hg Hg Hg, ×1, 36.66, +9.3
Au Cu Cu Hg Hg Au Hg Hg Au Au Hg Hg, ×1, 36.68, +10.2, left the framework
Cu Au Au Hg Au Cu Au Hg Hg Hg Hg Hg, ×1, 36.95, +12.7, left the framework
Au Cu Hg Au Au Cu Hg Hg Au Hg Hg Hg, ×1, 36.53, +10.2
Cu Au Au Hg Hg Cu Hg Hg Au Au Hg Hg, ×1, 36.59, +14.3, left the framework
Hg Cu Hg Hg Au Au Hg Hg Au Au Hg Cu, ×1, 36.75, +7.3, left the framework
Cu Cu Hg Au Hg Hg Au Hg Au Au Hg Hg, ×1, 36.86, +14.5, left the framework
Cu Cu Hg Hg Au Au Hg Hg Au Au Hg Hg, ×1, 36.55, +2.8, left the framework
Au Cu Au Hg Au Hg Cu Hg Au Hg Hg Hg, ×1, 37.32, +10.0, left the framework
Cu Au Hg Hg Cu Au Hg Hg Au Au Hg Hg, ×1, 36.25, +9.5, left the framework
Cu Au Au Hg Au Au Cu Hg Hg Hg Hg Hg, ×1, 37.01, +13.6, left the framework
Hg Cu Hg Hg Au Au Hg Hg Au Cu Hg Au, ×1, 36.71, +11.5, left the framework
Cu Cu Au Au Au Hg Au Hg Hg Hg Hg Hg, ×1, 36.88, +13.6, left the framework
Cu Au Au Hg Cu Au Au Hg Hg Hg Hg Hg, ×1, 37.13, +11.3, left the framework
Cu Au Cu Au Hg Au Hg Hg Au Hg Hg Hg, ×1, 36.18, +10.1, left the framework
Hg Cu Au Cu Au Au Hg Au Hg Hg Hg Hg, ×1, 36.75, +9.3, left the framework
Hg Cu Au Hg Au Au Hg Cu Au Hg Hg Hg, ×1, 37.37, +13.8, left the framework
Cu Hg Au Au Cu Au Hg Hg Hg Hg Au Hg, ×1, 36.60, +13.1, left the framework
Cu Cu Au Hg Au Au Au Hg Hg Hg Hg Hg, ×1, 36.98, +4.4, left the framework
Cu Au Hg Hg Au Cu Hg Hg Au Au Hg Hg, ×1, 36.57, +11.1, left the framework
Cu Cu Au Hg Hg Au Hg Hg Au Au Hg Hg, ×1, 36.92, +13.1, left the framework
Au Cu Au Hg Au Au Hg Hg Hg Cu Hg Hg, ×1, 36.71, +10.4
Au Cu Hg Au Hg Au Cu Hg Au Hg Hg Hg, ×1, 36.61, +13.2, left the framework
Au Cu Hg Au Cu Au Hg Hg Au Hg Hg Hg, ×1, 36.30, +10.9, left the framework
Cu Cu Au Au Hg Hg Hg Hg Au Au Hg Hg, ×1, 36.82, +6.6, left the framework
Cu Hg Hg Hg Au Au Hg Hg Au Au Cu Hg, ×1, 36.64, +8.3, left the framework
Au Cu Hg Hg Cu Au Hg Hg Au Au Hg Hg, ×1, 36.34, +10.4, left the framework
Hg Cu Au Au Au Au Hg Cu Hg Hg Hg Hg, ×1, 36.89, +10.8, left the framework
Hg Cu Au Hg Cu Au Hg Hg Au Hg Hg Au, ×1, 37.44, +10.2, left the framework
Cu Cu Au Au Hg Au Hg Hg Au Hg Hg Hg, ×1, 36.55, +8.1, left the framework
Cu Cu Au Hg Au Hg Au Hg Au Hg Hg Hg, ×1, 37.13, +9.5, left the framework
Cu Au Hg Au Au Cu Hg Hg Au Hg Hg Hg, ×1, 36.48, +9.9
Hg Cu Hg Hg Au Au Au Hg Au Hg Cu Hg, ×1, 36.69, +8.3, left the framework
Cu Hg Au Hg Cu Au Hg Hg Hg Au Au Hg, ×1, 36.56, +12.0, left the framework
Au Cu Au Hg Au Cu Au Hg Hg Hg Hg Hg, ×1, 36.83, +11.7, left the framework
Cu Cu Au Au Hg Au Hg Hg Hg Au Hg Hg, ×1, 36.76, +10.4, left the framework
Au Cu Au Cu Au Au Hg Hg Hg Hg Hg Hg, ×1, 36.66, +8.4

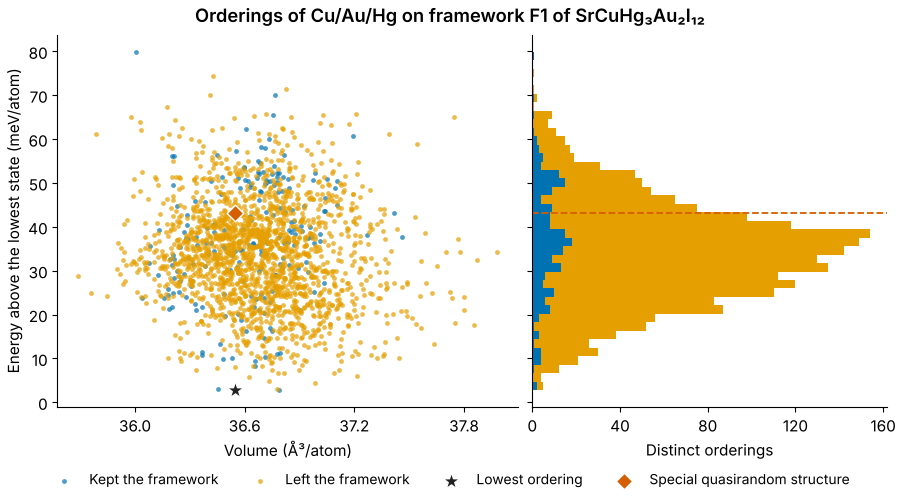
A sample of 2,088 orderings of Cu/Au/Hg in the 38-atom cell of framework F1, weighted towards low energies, lies from +2.8 to +79.9 meV/atom once relaxed. The special quasirandom structure lies at +43.2. In 1,882 the atoms left the framework.
